# The orderings of YbVPSe2NO13 on framework F3

The nominal charges in YbVPSe2NO13 are Yb +3, V +5, P +5, Se +4, N +5 and O -2. This lists ways in which its elements can be arranged on one framework, each relaxed, atoms and cell together. These energies come from a learned interatomic potential, not from DFT, and are for static structures at zero pressure.

Framework F3 was taken from state S5. In its cell of 38 atoms, N, P and V share sites, which gives 90 arrangements. With the shared sites taken as alike it has space group P1, and 1 symmetry operations map the cell on itself. Symmetry leaves 90 distinct ones, and all were relaxed. In 31 the atoms left the framework as they relaxed.

The mean cell, in Å and degrees: a 5.034, b 10.431, c 10.910, α 104.2, β 97.7, γ 95.2
Its other atoms, in fractional coordinates:
Yb 0.684 0.146 0.519
Yb 0.993 0.589 0.050
Se 0.780 0.130 0.193
Se 0.794 0.568 0.724
Se 0.516 0.834 0.800
Se 0.493 0.482 0.229
O 0.318 0.900 0.712
O 0.012 0.336 0.560
O 0.067 0.786 0.455
O 0.465 0.665 0.735
O 0.908 0.983 0.588
O 0.442 0.942 0.415
O 0.808 0.882 0.790
O 0.210 0.166 0.483
O 0.649 0.213 0.715
O 0.571 0.756 0.513
O 0.725 0.160 0.327
O 0.931 0.637 0.624
O 0.415 0.359 0.503
O 0.052 0.219 0.210
O 0.456 0.869 0.122
O 0.376 0.237 0.896
O 0.581 0.252 0.126
O 0.782 0.544 0.204
O 0.794 0.407 0.909
O 0.276 0.447 0.098
O 0.477 0.668 0.019
O 0.364 0.695 0.267
O 0.862 0.168 0.918
O 0.963 0.651 0.867
O 0.264 0.053 0.986
O 0.841 0.793 0.133
The shared sites:
1 0.945 0.846 0.596
2 0.344 0.798 0.408
3 0.201 0.295 0.508
4 0.261 0.178 0.002
5 0.687 0.260 0.861
6 0.580 0.775 0.102

Each line gives the elements on the shared sites in that order, the space group before relaxing if it isn't P1, the number of arrangements that symmetry makes the same as this one, the relaxed volume in Å³/atom, and the energy in meV per atom above the lowest state of YbVPSe2NO13 that the search found. 

P V P N V N, ×1, 14.00, +148.6
N V N P V P, ×1, 17.17, +121.1, left the framework
V P N N V P, ×1, 15.30, +107.8
P P N N V V, ×1, 14.31, +147.6, left the framework
N V P P N V, ×1, 16.44, +165.9, left the framework
V V N P P N, ×1, 14.66, +64.5
V N N V P P, ×1, 13.70, +42.1
P N V N V P, ×1, 15.07, +164.8, left the framework
P N V V N P, ×1, 15.35, +137.7, left the framework
N V N V P P, ×1, 14.50, +116.3
P N N P V V, ×1, 15.02, +115.1, left the framework
V N N P V P, ×1, 16.27, +83.8, left the framework
P V P V N N, ×1, 14.47, +85.5
V N P N P V, ×1, 14.82, +99.6, left the framework
P V V N P N, ×1, 14.01, +156.7
V P N V N P, ×1, 14.81, +59.2
P N V V P N, ×1, 14.32, +81.6, left the framework
N P N V V P, ×1, 14.86, +146.7
N P P V N V, ×1, 15.08, +143.7, left the framework
V P N V P N, ×1, 13.65, +3.8
P P V N V N, ×1, 13.96, +156.6
N N P P V V, ×1, 16.42, +111.9, left the framework
V V N N P P, ×1, 14.56, +146.7
N N V P P V, ×1, 15.54, +123.1, left the framework
P P V V N N, ×1, 13.30, +130.5
P V N P N V, ×1, 14.29, +158.0, left the framework
P N V P V N, ×1, 15.15, +104.3, left the framework
V V N P N P, ×1, 13.78, +83.2
V P N P V N, ×1, 14.13, +49.4
P N P V V N, ×1, 14.21, +94.7
N V V N P P, ×1, 15.90, +119.9, left the framework
V N P N V P, ×1, 15.47, +127.6, left the framework
N P P V V N, ×1, 14.63, +121.8
N V P V N P, ×1, 14.57, +122.0, left the framework
P V N V P N, ×1, 13.52, +64.4
V P V N N P, ×1, 14.81, +97.2, left the framework
N P V P V N, ×1, 15.27, +131.8, left the framework
N V V P N P, ×1, 15.92, +164.4, left the framework
V V P N P N, ×1, 14.44, +108.6
P N N V V P, ×1, 14.44, +91.5, left the framework
N P V V P N, ×1, 14.20, +94.9
V V P P N N, ×1, 13.99, +109.0
V N P V N P, ×1, 14.52, +99.4, left the framework
P V N P V N, ×1, 14.09, +107.4
N V P N V P, ×1, 15.38, +181.7, left the framework
V V P N N P, ×1, 14.60, +101.6, left the framework
V P P N V N, ×1, 14.25, +94.5
V N V P P N, ×1, 14.22, +118.1
N N P V V P, ×1, 16.29, +186.4, left the framework
N V P P V N, ×1, 15.71, +124.2, left the framework
P V N N V P, ×1, 14.65, +142.7, left the framework
V N P V P N, ×1, 13.49, +57.6
N N V P V P, ×1, 17.42, +106.6, left the framework
N V P V P N, ×1, 14.73, +114.1, left the framework
V P V P N N, ×1, 13.97, +100.4
N P N V P V, ×1, 14.96, +96.1
V P P V N N, ×1, 13.63, +70.4
V P V N P N, ×1, 14.24, +96.7
P V N V N P, ×1, 13.62, +120.2
P P N V V N, ×1, 13.07, +76.6
N N V V P P, ×1, 14.85, +110.2, left the framework
V N P P V N, ×1, 14.61, +82.6, left the framework
28 more failed to relax.

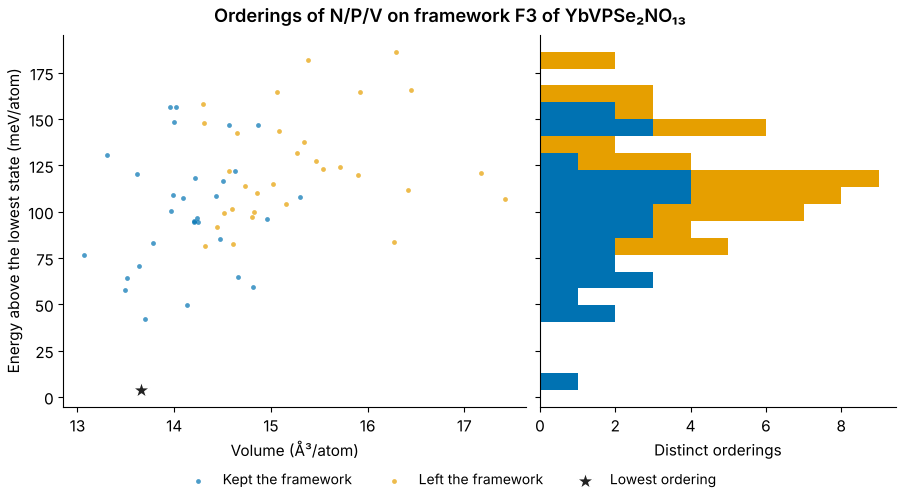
The 62 distinct orderings of N/P/V in the 38-atom cell of framework F3 lie from +3.8 to +186.4 meV/atom once relaxed. The mean over all arrangements is +111.1. In 31 the atoms left the framework.
